# Local structure and the atoms' vibrations: Np4P3Cl7, polymorph S3

The nominal charges in Np4P3Cl7 are Np +4, P -3 and Cl -1.

The potential here is PET-OMat (pet-omat-s v1.0.0), an open one that learned PBE and covers these elements. It has no spin–orbit coupling, and no bar covers that. Np is given a mass of 237.05, and the heat and damage of radioactive decay are left out.

Total scattering and X-ray absorption fine structure see distances between atoms, blurred by vibration. Neighbours tend to move together, so the blur is less than their separate motions would give. For two atoms joined by the unit vector d, the mean square relative displacement is σ² = d·U₁·d + d·U₂·d − 2⟨(d·u₁)(d·u₂)⟩, where U is an atom's own mean square displacement and the last term is summed over all the phonons with their phases.

## Polymorph S3

The phonons are PET-OMat's, from a supercell of 196 atoms and a mesh of 20×8×8 wave vectors. Distances are those of its static structure, with no thermal expansion.

### Near contacts

Each row is a set of contacts that symmetry makes equal, in the first shell of its two elements. Two elements are listed if their shortest distance is within 1.25 times the larger of their nearest-neighbour distances. A shell ends at the widest gap in their distances that begins within 1.35 times the shortest. σ² is in Å². The last column is the share of the two atoms' separate motion at 300 K that their moving together removes.

| Pair | Length (Å) | In the primitive cell | σ² at 20 K | σ² at 100 K | σ² at 200 K | σ² at 300 K | σ² at 450 K | σ² at 600 K | Correlation |
| --- | --- | --- | --- | --- | --- | --- | --- | --- | --- |
| P–P | 2.191 | 1 | 0.0025 | 0.0026 | 0.0028 | 0.0033 | 0.0044 | 0.0055 | 91% |
| P–P | 2.207 | 1 | 0.0027 | 0.0028 | 0.0031 | 0.0038 | 0.0051 | 0.0064 | 83% |
| P–Cl | 3.384 | 1 | 0.0056 | 0.0077 | 0.0124 | 0.0177 | 0.0259 | 0.0342 | 52% |
| P–Cl | 3.385 | 1 | 0.0056 | 0.0077 | 0.0124 | 0.0177 | 0.0259 | 0.0342 | 53% |
| P–Cl | 3.408 | 2 | 0.0053 | 0.0069 | 0.0108 | 0.0152 | 0.0221 | 0.0292 | 63% |
| P–Cl | 3.464 | 1 | 0.0054 | 0.0071 | 0.0112 | 0.0159 | 0.0232 | 0.0306 | 65% |
| P–Cl | 3.474 | 1 | 0.0053 | 0.0071 | 0.0111 | 0.0158 | 0.0230 | 0.0303 | 51% |
| P–Cl | 3.476 | 1 | 0.0053 | 0.0071 | 0.0111 | 0.0157 | 0.0228 | 0.0301 | 51% |
| P–Cl | 3.634 | 1 | 0.0056 | 0.0080 | 0.0130 | 0.0186 | 0.0272 | 0.0359 | 35% |
| P–Cl | 3.635 | 1 | 0.0056 | 0.0080 | 0.0130 | 0.0185 | 0.0271 | 0.0359 | 35% |
| P–Cl | 3.715 | 1 | 0.0055 | 0.0073 | 0.0114 | 0.0162 | 0.0236 | 0.0311 | 64% |
| P–Cl | 3.817 | 1 | 0.0054 | 0.0071 | 0.0110 | 0.0156 | 0.0228 | 0.0300 | 66% |
| P–Cl | 3.880 | 1 | 0.0054 | 0.0070 | 0.0109 | 0.0154 | 0.0224 | 0.0296 | 62% |
| P–Cl | 3.948 | 1 | 0.0053 | 0.0072 | 0.0115 | 0.0163 | 0.0238 | 0.0314 | 61% |
| P–Cl | 3.989 | 1 | 0.0052 | 0.0069 | 0.0108 | 0.0153 | 0.0223 | 0.0294 | 44% |
| P–Cl | 4.364 | 1 | 0.0051 | 0.0063 | 0.0097 | 0.0136 | 0.0197 | 0.0259 | 67% |
| P–Cl | 4.389 | 1 | 0.0066 | 0.0140 | 0.0250 | 0.0365 | 0.0541 | 0.0719 | 10% |
| P–Cl | 4.433 | 1 | 0.0065 | 0.0134 | 0.0239 | 0.0349 | 0.0517 | 0.0686 | 12% |
| Np–P | 2.824 | 1 | 0.0029 | 0.0049 | 0.0081 | 0.0116 | 0.0170 | 0.0225 | 59% |
| Np–P | 2.831 | 1 | 0.0026 | 0.0032 | 0.0047 | 0.0065 | 0.0094 | 0.0123 | 69% |
| Np–P | 2.832 | 1 | 0.0026 | 0.0032 | 0.0047 | 0.0065 | 0.0094 | 0.0124 | 69% |
| Np–P | 2.852 | 1 | 0.0029 | 0.0036 | 0.0054 | 0.0075 | 0.0109 | 0.0143 | 79% |
| Np–P | 2.853 | 1 | 0.0029 | 0.0036 | 0.0054 | 0.0075 | 0.0109 | 0.0143 | 79% |
| Np–P | 2.859 | 2 | 0.0030 | 0.0037 | 0.0056 | 0.0078 | 0.0112 | 0.0148 | 76% |
| Np–P | 2.859 | 1 | 0.0030 | 0.0036 | 0.0054 | 0.0075 | 0.0108 | 0.0143 | 76% |
| Np–P | 2.861 | 1 | 0.0030 | 0.0036 | 0.0054 | 0.0076 | 0.0110 | 0.0144 | 76% |
| Np–P | 2.880 | 1 | 0.0028 | 0.0036 | 0.0054 | 0.0076 | 0.0110 | 0.0145 | 73% |
| Np–P | 2.882 | 1 | 0.0028 | 0.0036 | 0.0055 | 0.0076 | 0.0111 | 0.0146 | 73% |
| Np–P | 2.915 | 1 | 0.0032 | 0.0042 | 0.0066 | 0.0093 | 0.0135 | 0.0178 | 65% |
| Np–P | 2.917 | 1 | 0.0032 | 0.0043 | 0.0067 | 0.0094 | 0.0137 | 0.0181 | 65% |
| Np–P | 3.099 | 1 | 0.0032 | 0.0044 | 0.0071 | 0.0101 | 0.0147 | 0.0194 | 69% |
| Np–P | 3.100 | 1 | 0.0033 | 0.0045 | 0.0072 | 0.0102 | 0.0149 | 0.0197 | 68% |
| Cl–Cl | 3.155 | 1 | 0.0045 | 0.0053 | 0.0078 | 0.0108 | 0.0156 | 0.0205 | 68% |
| Cl–Cl | 3.437 | 1 | 0.0061 | 0.0081 | 0.0132 | 0.0189 | 0.0277 | 0.0367 | 67% |
| Cl–Cl | 3.438 | 1 | 0.0061 | 0.0081 | 0.0132 | 0.0189 | 0.0278 | 0.0368 | 67% |
| Cl–Cl | 3.464 | 1 | 0.0060 | 0.0087 | 0.0145 | 0.0208 | 0.0305 | 0.0404 | 38% |
| Cl–Cl | 3.466 | 1 | 0.0060 | 0.0087 | 0.0144 | 0.0207 | 0.0305 | 0.0403 | 38% |
| Cl–Cl | 3.574 | 1 | 0.0072 | 0.0114 | 0.0197 | 0.0287 | 0.0424 | 0.0562 | 43% |
| Cl–Cl | 3.576 | 1 | 0.0072 | 0.0114 | 0.0197 | 0.0286 | 0.0423 | 0.0561 | 43% |
| Cl–Cl | 3.682 | 1 | 0.0061 | 0.0091 | 0.0152 | 0.0219 | 0.0322 | 0.0426 | 52% |
| Cl–Cl | 3.688 | 2 | 0.0075 | 0.0124 | 0.0217 | 0.0317 | 0.0469 | 0.0622 | 42% |
| Cl–Cl | 3.769 | 1 | 0.0078 | 0.0125 | 0.0220 | 0.0320 | 0.0474 | 0.0629 | 47% |
| Cl–Cl | 3.770 | 1 | 0.0078 | 0.0126 | 0.0220 | 0.0321 | 0.0475 | 0.0630 | 47% |
| Cl–Cl | 3.811 | 1 | 0.0073 | 0.0114 | 0.0198 | 0.0287 | 0.0424 | 0.0563 | 47% |
| Cl–Cl | 3.812 | 1 | 0.0074 | 0.0115 | 0.0198 | 0.0288 | 0.0426 | 0.0566 | 47% |
| Cl–Cl | 3.842 | 1 | 0.0058 | 0.0080 | 0.0129 | 0.0185 | 0.0271 | 0.0358 | 64% |
| Cl–Cl | 3.855 | 1 | 0.0076 | 0.0155 | 0.0280 | 0.0411 | 0.0611 | 0.0812 | 16% |
| Cl–Cl | 3.870 | 1 | 0.0060 | 0.0087 | 0.0143 | 0.0206 | 0.0303 | 0.0401 | 39% |
| Cl–Cl | 3.870 | 1 | 0.0071 | 0.0119 | 0.0206 | 0.0300 | 0.0444 | 0.0589 | 24% |
| Cl–Cl | 3.870 | 1 | 0.0065 | 0.0095 | 0.0160 | 0.0230 | 0.0339 | 0.0449 | 37% |
| Cl–Cl | 3.870 | 1 | 0.0065 | 0.0105 | 0.0179 | 0.0260 | 0.0383 | 0.0508 | 24% |
| Cl–Cl | 3.870 | 1 | 0.0059 | 0.0083 | 0.0137 | 0.0196 | 0.0287 | 0.0380 | 33% |
| Cl–Cl | 3.870 | 1 | 0.0094 | 0.0160 | 0.0287 | 0.0422 | 0.0626 | 0.0832 | 25% |
| Cl–Cl | 3.870 | 1 | 0.0071 | 0.0111 | 0.0191 | 0.0278 | 0.0410 | 0.0544 | 26% |
| Np–Cl | 2.723 | 1 | 0.0028 | 0.0031 | 0.0046 | 0.0063 | 0.0091 | 0.0120 | 81% |
| Np–Cl | 2.725 | 1 | 0.0028 | 0.0031 | 0.0046 | 0.0063 | 0.0091 | 0.0120 | 81% |
| Np–Cl | 2.749 | 1 | 0.0029 | 0.0035 | 0.0053 | 0.0075 | 0.0108 | 0.0143 | 87% |
| Np–Cl | 2.753 | 1 | 0.0029 | 0.0035 | 0.0052 | 0.0073 | 0.0106 | 0.0140 | 78% |
| Np–Cl | 2.754 | 1 | 0.0029 | 0.0035 | 0.0053 | 0.0074 | 0.0107 | 0.0141 | 78% |
| Np–Cl | 2.761 | 1 | 0.0030 | 0.0037 | 0.0056 | 0.0079 | 0.0115 | 0.0151 | 79% |
| Np–Cl | 2.794 | 1 | 0.0030 | 0.0037 | 0.0057 | 0.0080 | 0.0117 | 0.0154 | 70% |
| Np–Cl | 2.796 | 1 | 0.0030 | 0.0037 | 0.0057 | 0.0080 | 0.0117 | 0.0154 | 70% |
| Np–Cl | 2.810 | 1 | 0.0031 | 0.0039 | 0.0060 | 0.0084 | 0.0123 | 0.0163 | 80% |
| Np–Cl | 2.811 | 1 | 0.0031 | 0.0039 | 0.0060 | 0.0085 | 0.0124 | 0.0163 | 80% |
| Np–Cl | 2.842 | 2 | 0.0033 | 0.0044 | 0.0071 | 0.0102 | 0.0149 | 0.0197 | 77% |
| Np–Cl | 2.867 | 1 | 0.0034 | 0.0045 | 0.0073 | 0.0104 | 0.0152 | 0.0201 | 68% |
| Np–Cl | 2.868 | 1 | 0.0034 | 0.0045 | 0.0073 | 0.0104 | 0.0153 | 0.0202 | 68% |
| Np–Cl | 2.916 | 1 | 0.0035 | 0.0050 | 0.0083 | 0.0119 | 0.0174 | 0.0231 | 72% |
| Np–Cl | 2.974 | 1 | 0.0040 | 0.0059 | 0.0101 | 0.0146 | 0.0216 | 0.0286 | 55% |
| Np–Cl | 3.046 | 1 | 0.0043 | 0.0071 | 0.0123 | 0.0180 | 0.0266 | 0.0353 | 46% |
| Np–Cl | 3.148 | 1 | 0.0072 | 0.0168 | 0.0316 | 0.0469 | 0.0700 | 0.0932 | 22% |

Where a shell is narrow, a measurement sees its thermal σ² and the static variance of its lengths added together. By kind, and split at any gap of over 0.2 Å, these are:

| Pair | Contacts in the primitive cell | Mean length (Å) | Static variance (Å²) | Thermal σ² at 20 K (Å²) | At 300 K | Range of lengths (Å) | Range of σ² at 300 K |
| --- | --- | --- | --- | --- | --- | --- | --- |
| P–P | 2 | 2.199 | 0.0001 | 0.0026 | 0.0036 | 2.191 to 2.207 | 0.0033 to 0.0038 |
| P–Cl from 3.38 Å | 14 | 3.616 | 0.0448 | 0.0054 | 0.0164 | 3.384 to 3.989 | 0.0152 to 0.0186 |
| P–Cl from 4.36 Å | 3 | 4.395 | 0.0008 | 0.0061 | 0.0283 | 4.364 to 4.433 | 0.0136 to 0.0365 |
| Np–P | 15 | 2.895 | 0.0071 | 0.0030 | 0.0083 | 2.824 to 3.100 | 0.0065 to 0.0116 |
| Cl–Cl from 3.15 Å | 1 | 3.155 | 0.0000 | 0.0045 | 0.0108 | 3.155 to 3.155 | 0.0108 to 0.0108 |
| Cl–Cl from 3.44 Å | 22 | 3.726 | 0.0249 | 0.0069 | 0.0269 | 3.437 to 3.870 | 0.0185 to 0.0422 |
| Np–Cl | 18 | 2.843 | 0.0125 | 0.0034 | 0.0116 | 2.723 to 3.148 | 0.0063 to 0.0469 |

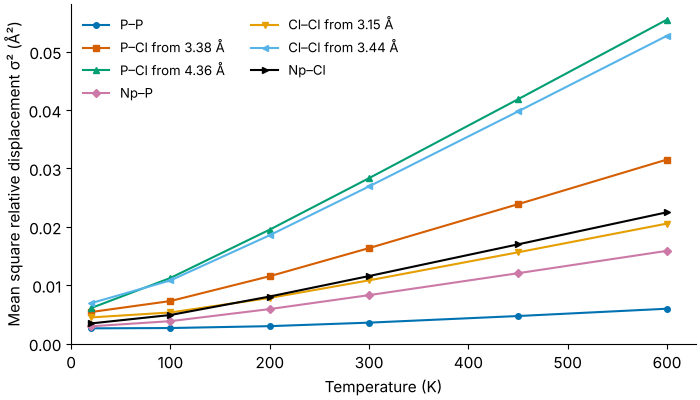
The mean σ² of each kind of near contact in S3. A stiff bond has a small value that rises slowly.

### Pair distribution

Every pair within 13.5 Å adds a Gaussian of variance σ² at its distance. With ρᵢⱼ(r) the pairs of two elements per Å and per atom, each counted from both of its atoms, ρ the atoms per Å³ and w an element's weight, G(r) = Σ wᵢ·wⱼ·ρᵢⱼ(r)/(⟨w⟩²·r) − 4πr·ρ. Here ρ = 1/27.401. For X-rays w is taken as the atomic number, and for neutrons it is the natural element's scattering length in pymatgen's table. At 300 K, in 1/Å²:

| r (Å) | X-rays | neutrons |
| --- | --- | --- |
| 1.20 | −0.55 | −0.55 |
| 1.30 | −0.60 | −0.60 |
| 1.40 | −0.64 | −0.64 |
| 1.50 | −0.69 | −0.69 |
| 1.60 | −0.73 | −0.73 |
| 1.70 | −0.78 | −0.78 |
| 1.80 | −0.83 | −0.83 |
| 1.90 | −0.87 | −0.87 |
| 2.00 | −0.92 | −0.92 |
| 2.10 | −0.93 | −0.89 |
| 2.20 | −0.88 | −0.72 |
| 2.30 | −1.02 | −0.99 |
| 2.40 | −1.10 | −1.10 |
| 2.50 | −1.11 | −1.10 |
| 2.60 | −0.60 | −0.52 |
| 2.70 | 1.64 | 1.89 |
| 2.80 | 4.08 | 4.04 |
| 2.90 | 3.16 | 2.85 |
| 3.00 | 0.62 | 0.55 |
| 3.10 | −0.51 | −0.36 |
| 3.20 | −0.97 | −0.62 |
| 3.30 | −1.19 | −0.51 |
| 3.40 | −1.21 | −0.12 |
| 3.50 | −1.18 | 0.12 |
| 3.60 | −0.81 | 0.27 |
| 3.70 | 1.03 | 0.82 |
| 3.80 | 4.02 | 1.63 |
| 3.90 | 3.70 | 1.32 |
| 4.00 | 0.28 | −0.07 |
| 4.10 | −1.47 | −1.00 |
| 4.20 | −1.74 | −1.25 |
| 4.30 | −1.58 | −1.17 |
| 4.40 | −0.99 | −0.98 |
| 4.50 | 0.06 | −0.72 |
| 4.60 | 1.31 | −0.23 |
| 4.70 | 1.99 | 0.39 |
| 4.80 | 1.47 | 0.60 |
| 4.90 | 0.35 | 0.37 |
| 5.00 | −0.66 | −0.12 |
| 5.10 | −1.27 | −0.59 |
| 5.20 | −1.29 | −0.73 |
| 5.30 | −0.05 | −0.39 |
| 5.40 | 1.66 | 0.15 |
| 5.50 | 0.93 | 0.03 |
| 5.60 | −0.85 | −0.54 |
| 5.70 | −1.52 | −0.87 |
| 5.80 | −1.47 | −0.87 |
| 5.90 | −1.08 | −0.49 |
| 6.00 | −0.25 | 0.37 |
| 6.10 | 0.71 | 1.34 |
| 6.20 | 0.91 | 1.62 |
| 6.30 | 0.16 | 1.18 |
| 6.40 | −0.61 | 0.81 |
| 6.50 | −0.96 | 0.67 |
| 6.60 | −1.09 | 0.42 |
| 6.70 | −1.25 | −0.02 |
| 6.80 | −1.45 | −0.49 |
| 6.90 | −1.47 | −0.78 |
| 7.00 | −0.96 | −0.75 |
| 7.10 | 0.06 | −0.42 |
| 7.20 | 0.90 | −0.07 |
| 7.30 | 0.87 | 0.00 |
| 7.40 | 0.25 | −0.20 |
| 7.50 | −0.06 | −0.36 |
| 7.60 | 0.39 | −0.27 |
| 7.70 | 0.95 | −0.16 |
| 7.80 | 0.47 | −0.40 |
| 7.90 | −0.59 | −0.76 |
| 8.00 | −1.05 | −0.75 |

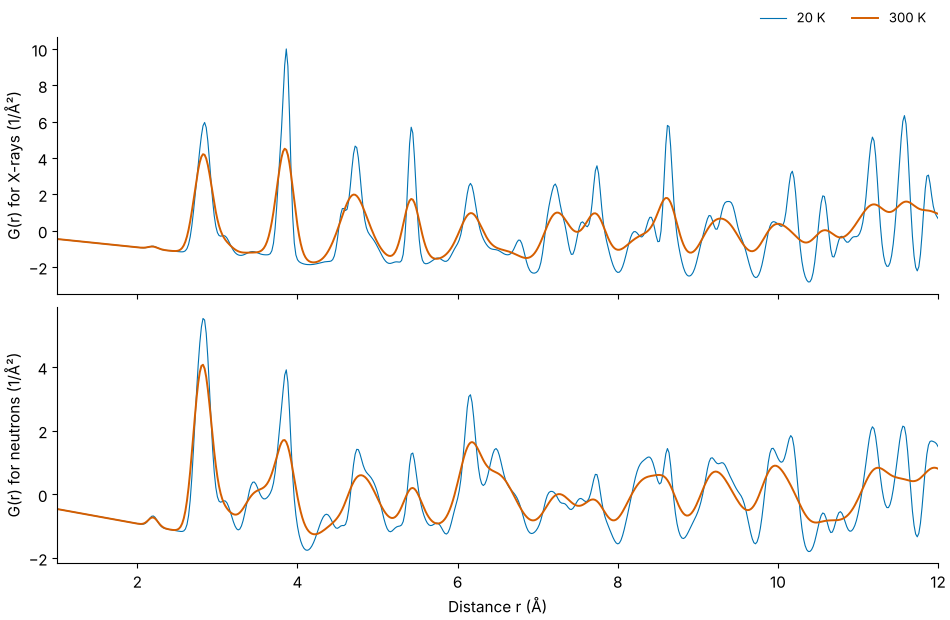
The reduced pair distribution function of S3 at 20 and 300 K, weighted for X-rays and for neutrons. The peaks' widths come from harmonic vibration alone, with no instrument's blur.

### Kinetic energies and isotopes

An atom's kinetic energy K is half of its share of every mode's energy, and its mean force constant is its mass times its mean square angular frequency. K exceeds the classical 3kT/2 by an amount that, when hot, goes as the force constant over the mass, so among one element's sites the stiffest draws the heavy isotopes most. Modes too soft to count elsewhere are given their classical energy here. For a nominal isotope one unit heavier than the element's mean mass m, whether or not it has one, ln β = (K/kT − 3/2)/(m + 1), to first order in the mass. For the first site below at 300 K that is (43.934/25.852 − 1.5)/(30.97 + 1) = 6.24×10⁻³. Between two phases at equilibrium the difference of their 1000 ln β is the vibrational part of the fractionation, per thousand. In the heaviest elements the nucleus's size matters more.

| Element | Atoms | Nearest neighbour (Å) | K at 20 K (meV) | K at 300 K | K at 600 K | Force constant (N/m) | 1000 ln β at 300 K | At 600 K |
| --- | --- | --- | --- | --- | --- | --- | --- | --- |
| P | 1 | 2.207 | 23.647 | 43.934 | 80.209 | 132 | 6.24 | 1.60 |
| P | 1 | 2.191 | 25.543 | 44.928 | 80.743 | 159 | 7.44 | 1.93 |
| P | 1 | 2.191 | 23.045 | 43.775 | 80.132 | 128 | 6.05 | 1.56 |
| Cl | 1 | 2.723 | 14.044 | 40.738 | 78.547 | 56 | 2.08 | 0.53 |
| Cl | 1 | 2.842 | 15.036 | 40.826 | 78.590 | 58 | 2.17 | 0.55 |
| Cl | 1 | 2.753 | 13.958 | 40.682 | 78.518 | 54 | 2.02 | 0.51 |
| Cl | 1 | 2.810 | 15.665 | 40.957 | 78.656 | 62 | 2.31 | 0.58 |
| Cl | 1 | 2.794 | 14.499 | 40.740 | 78.547 | 56 | 2.08 | 0.53 |
| Cl | 1 | 2.749 | 14.408 | 40.759 | 78.557 | 56 | 2.10 | 0.53 |
| Cl | 1 | 2.867 | 15.158 | 40.872 | 78.613 | 60 | 2.22 | 0.56 |
| Np | 1 | 2.810 | 6.574 | 39.281 | 77.809 | 95 | not calculated | not calculated |
| Np | 1 | 2.753 | 7.640 | 39.405 | 77.872 | 119 | not calculated | not calculated |
| Np | 1 | 2.723 | 8.138 | 39.520 | 77.930 | 141 | not calculated | not calculated |
| Np | 1 | 2.749 | 8.089 | 39.498 | 77.919 | 137 | not calculated | not calculated |

## Limits

As a test, six supercells were drawn from the harmonic phonons' own distribution of displacements, with zero-point motion. This is the rms force that the harmonic constants miss in them, as a share of the whole, at the first of 100, 300 and 600 K where it passes 40%. A large share need not shift an element's mean frequency much.

| T (K) | All atoms of S3 | P | Cl | Np |
| --- | --- | --- | --- | --- |
| 600 | 40% | 32% | 43% | 42% |

The motion is harmonic, so the peaks are symmetric. These values have no error bar of their own. For these phonons DFT's structure of S3 was relaxed afresh in PET-OMat, which changed it by 10.1% in volume and up to 0.68 Å in an atom's place. The phonons are those of the result, which can differ from the search's structure too. As relaxed in the potential, S3 has only the symmetry P1 within the tolerance used, so tensors' entries that DFT's Pc forbids, and small differences between its equal sites, shouldn't be trusted. This potential isn't exactly invariant under rotation, so that need not be a real distortion. The potential has no spins, so magnetic order, its heat capacity and its coupling to the lattice are left out. In S3 40% of the rms force at 600 K isn't harmonic, so its values at that temperature and above are rough. No separate long-range electric term is added to the phonons, so the splitting of longitudinal from transverse optical modes is missing at Γ and rough near it. A shell ends at the widest gap in its distances that begins within 1.35 times the shortest. For loose contacts a small change of structure can move that end far, so their counts and means can't be compared between polymorphs. The P–Cl contacts stop at 4.433 Å, and the next is at 4.844 Å. The Cl–Cl contacts stop at 3.870 Å, and the next is at 4.290 Å.


Relaxed in PET-OMat, S3 has the same structure as S5, with no atom over 0.02 Å from its counterpart. So these values are that one
  structure's, and can't tell those polymorphs apart.